# Piezoelectricity, polarisation and second harmonics: EuAs3W3O18, polymorph S1

The nominal charges in EuAs3W3O18 are Eu +3, As +5, W +6 and O -2.

## Strained cells

The point group m has no inversion centre, so a strain can polarise the crystal. The relaxed cell was strained in each of the six ways, in both senses, with the atoms held at their fractional places. Each cell gave its polarisation as a Berry phase, its stress and its forces, in r²SCAN+rVV10 with a Hubbard U of 3.07 eV on Eu in our DFT code, on a mesh of 6×5×2 k-points. Shears are engineering strains, and a positive stress is a tension. The phases are along the cell's three vectors, in cycles, and only their changes mean anything. For each cell our DFT code printed the axis, the mesh, and the electronic, ionic and total phases, and returned the stress in GPa, as xx, yy, zz, yz, xz and xy, and the forces in eV/Å:

```
strain xx +1%
b1 6×5×2 0.14255404 215.33734954 215.47990358
b2 6×5×2 0.28510814 242.67469908 242.95980723
b3 6×5×2 -0.95986174 225.44307259 224.48321085
stress 4.0747 0.8573 1.4369 0.0000 0.1067 0.0000
O1 -0.18398 0.10266 0.01393
O2 -0.09858 0.08373 -0.01332
O3 -0.16060 0.07993 -0.06324
O4 -0.04515 -0.05623 0.03520
O5 -0.01975 -0.04333 -0.01447
O6 -0.03456 -0.03935 0.03890
O7 0.46302 -0.06831 -0.28633
O8 0.30926 0.05344 0.24243
O9 0.41313 0.07267 0.16975
O10 0.34525 0.04958 -0.11856
O11 0.00495 -0.00254 0.00351
O12 -0.36704 0.02762 -0.26477
O13 0.27439 0.06766 0.10612
O14 0.00921 -0.00162 0.01798
O15 0.05028 -0.01497 0.05084
O16 0.51948 0.01172 -0.25637
O17 -0.48783 -0.02740 0.28340
O18 0.05234 -0.02039 0.02753
O19 -0.04515 0.05623 0.03520
O20 -0.03456 0.03936 0.03890
O21 -0.01975 0.04333 -0.01447
O22 -0.18398 -0.10266 0.01393
O23 -0.16060 -0.07993 -0.06324
O24 -0.09858 -0.08373 -0.01332
O25 0.46302 0.06831 -0.28633
O26 0.30926 -0.05344 0.24243
O27 0.41313 -0.07267 0.16975
O28 0.34525 -0.04959 -0.11856
O29 0.00495 0.00254 0.00351
O30 -0.36705 -0.02762 -0.26477
O31 0.27439 -0.06766 0.10612
O32 0.00921 0.00162 0.01798
O33 0.05028 0.01497 0.05084
O34 0.51948 -0.01171 -0.25637
O35 -0.48783 0.02740 0.28340
O36 0.05234 0.02039 0.02753
As1 -0.25807 -0.10230 -0.20373
As2 -0.30735 -0.10350 0.08519
As3 -0.20382 -0.14458 -0.23034
As4 -0.25806 0.10231 -0.20373
As5 -0.30734 0.10350 0.08519
As6 -0.20382 0.14458 -0.23034
Eu1 0.04397 0.01134 0.00487
Eu2 0.04397 -0.01135 0.00488
W1 -0.45282 0.00229 0.33313
W2 -0.04196 0.05335 0.47838
W3 0.17622 0.03947 -0.44002
W4 -0.45282 -0.00229 0.33314
W5 -0.04196 -0.05335 0.47838
W6 0.17622 -0.03947 -0.44002

strain xx -1%
b1 6×5×2 0.14160985 215.33734954 215.47895939
b2 6×5×2 0.28321983 242.67469908 242.95791891
b3 6×5×2 -0.95696482 225.44307259 224.48610777
stress -4.3671 -0.9149 -1.5772 0.0000 -0.0990 0.0000
O1 0.19105 -0.11136 -0.01250
O2 0.09898 -0.08897 0.01469
O3 0.16617 -0.08895 0.06893
O4 0.04454 0.05462 -0.03513
O5 0.02043 0.05243 0.01478
O6 0.03394 0.04020 -0.04094
O7 -0.48554 0.07392 0.30573
O8 -0.32104 -0.05501 -0.26143
O9 -0.44703 -0.07961 -0.18750
O10 -0.38762 -0.05494 0.13208
O11 -0.00415 0.00330 0.00024
O12 0.38004 -0.02695 0.28161
O13 -0.29612 -0.07285 -0.11981
O14 0.00586 0.00386 -0.01597
O15 -0.05355 0.01345 -0.04937
O16 -0.55617 -0.01416 0.28033
O17 0.51807 0.02982 -0.30764
O18 -0.05307 0.01893 -0.02656
O19 0.04454 -0.05462 -0.03513
O20 0.03395 -0.04020 -0.04094
O21 0.02043 -0.05243 0.01478
O22 0.19105 0.11135 -0.01250
O23 0.16616 0.08894 0.06893
O24 0.09898 0.08897 0.01469
O25 -0.48554 -0.07392 0.30573
O26 -0.32104 0.05502 -0.26143
O27 -0.44703 0.07961 -0.18750
O28 -0.38762 0.05494 0.13207
O29 -0.00415 -0.00330 0.00024
O30 0.38004 0.02695 0.28161
O31 -0.29612 0.07285 -0.11981
O32 0.00586 -0.00386 -0.01597
O33 -0.05355 -0.01345 -0.04937
O34 -0.55617 0.01417 0.28033
O35 0.51807 -0.02982 -0.30764
O36 -0.05307 -0.01894 -0.02657
As1 0.28522 0.10370 0.21588
As2 0.34204 0.11066 -0.09816
As3 0.22942 0.16175 0.24373
As4 0.28523 -0.10370 0.21588
As5 0.34204 -0.11065 -0.09816
As6 0.22941 -0.16175 0.24373
Eu1 -0.04458 -0.01222 -0.00192
Eu2 -0.04458 0.01221 -0.00191
W1 0.47512 0.00611 -0.36898
W2 0.04777 -0.05713 -0.50552
W3 -0.18976 -0.04175 0.47345
W4 0.47512 -0.00611 -0.36899
W5 0.04777 0.05714 -0.50551
W6 -0.18976 0.04175 0.47345

strain yy +1%
b1 6×5×2 0.14230410 215.33734954 215.47965365
b2 6×5×2 0.28460836 242.67469908 242.95930745
b3 6×5×2 -0.95879276 225.44307259 224.48427983
stress 0.8460 4.0902 0.7431 0.0000 0.0141 0.0000
O1 -0.13483 -0.09396 -0.02511
O2 -0.21293 -0.02841 -0.04878
O3 -0.15586 -0.09788 -0.03824
O4 -0.07078 0.08408 0.06300
O5 -0.09880 -0.01711 -0.05098
O6 -0.12468 0.19244 0.11868
O7 0.06887 0.01930 -0.04369
O8 0.03316 -0.00814 0.04528
O9 -0.02629 -0.04264 -0.04499
O10 -0.04434 0.01302 -0.01112
O11 0.03361 0.02476 0.02394
O12 -0.01716 -0.01901 -0.03318
O13 -0.03289 0.03600 -0.05236
O14 -0.03394 -0.00790 -0.01964
O15 0.02451 -0.01400 0.05982
O16 0.03885 0.01903 -0.00937
O17 -0.04831 0.01953 0.02927
O18 0.02436 -0.02705 0.05736
O19 -0.07078 -0.08408 0.06300
O20 -0.12468 -0.19244 0.11868
O21 -0.09880 0.01712 -0.05098
O22 -0.13483 0.09396 -0.02511
O23 -0.15587 0.09787 -0.03824
O24 -0.21293 0.02840 -0.04878
O25 0.06888 -0.01930 -0.04369
O26 0.03316 0.00815 0.04528
O27 -0.02628 0.04263 -0.04499
O28 -0.04434 -0.01302 -0.01112
O29 0.03361 -0.02476 0.02394
O30 -0.01716 0.01901 -0.03318
O31 -0.03289 -0.03600 -0.05237
O32 -0.03393 0.00789 -0.01964
O33 0.02450 0.01400 0.05982
O34 0.03885 -0.01902 -0.00937
O35 -0.04831 -0.01953 0.02927
O36 0.02436 0.02705 0.05737
As1 0.28021 -0.05531 -0.13126
As2 0.33473 0.17295 0.24709
As3 0.28325 0.07442 -0.17456
As4 0.28021 0.05532 -0.13127
As5 0.33473 -0.17295 0.24709
As6 0.28324 -0.07442 -0.17457
Eu1 0.01102 -0.04244 0.00109
Eu2 0.01101 0.04243 0.00109
W1 0.07037 -0.07939 0.05476
W2 -0.11180 -0.05608 -0.14765
W3 -0.09031 -0.07540 0.13064
W4 0.07037 0.07939 0.05476
W5 -0.11180 0.05607 -0.14765
W6 -0.09031 0.07541 0.13064

strain yy -1%
b1 6×5×2 0.14179295 215.33734954 215.47914250
b2 6×5×2 0.28358603 242.67469908 242.95828511
b3 6×5×2 -0.95795697 225.44307259 224.48511562
stress -0.9271 -4.4441 -0.8140 0.0000 -0.0146 0.0000
O1 0.14651 0.11914 0.03640
O2 0.23663 0.04004 0.05900
O3 0.16761 0.12597 0.03897
O4 0.07396 -0.11270 -0.06768
O5 0.10891 0.00976 0.05400
O6 0.13756 -0.22867 -0.13283
O7 -0.06887 -0.01989 0.04139
O8 -0.03326 0.01012 -0.04900
O9 0.02788 0.04674 0.04906
O10 0.04376 -0.01166 0.01071
O11 -0.03608 -0.02649 -0.02129
O12 0.01566 0.02077 0.03362
O13 0.03373 -0.03444 0.05456
O14 0.03628 0.01143 0.01722
O15 -0.02761 0.01089 -0.05613
O16 -0.04153 -0.02127 0.00953
O17 0.05273 -0.01983 -0.03091
O18 -0.02419 0.02403 -0.05493
O19 0.07396 0.11270 -0.06768
O20 0.13757 0.22867 -0.13283
O21 0.10891 -0.00976 0.05400
O22 0.14651 -0.11914 0.03640
O23 0.16760 -0.12598 0.03897
O24 0.23663 -0.04005 0.05900
O25 -0.06887 0.01989 0.04139
O26 -0.03326 -0.01012 -0.04900
O27 0.02788 -0.04674 0.04905
O28 0.04376 0.01166 0.01071
O29 -0.03608 0.02649 -0.02129
O30 0.01567 -0.02077 0.03363
O31 0.03372 0.03444 0.05456
O32 0.03628 -0.01143 0.01721
O33 -0.02761 -0.01088 -0.05613
O34 -0.04153 0.02128 0.00953
O35 0.05273 0.01983 -0.03091
O36 -0.02419 -0.02403 -0.05492
As1 -0.30301 0.05773 0.14038
As2 -0.35991 -0.19814 -0.26633
As3 -0.30707 -0.08224 0.18138
As4 -0.30301 -0.05773 0.14038
As5 -0.35990 0.19814 -0.26633
As6 -0.30707 0.08224 0.18138
Eu1 -0.01154 0.04428 0.00162
Eu2 -0.01155 -0.04428 0.00163
W1 -0.08322 0.10112 -0.07070
W2 0.11887 0.06123 0.17297
W3 0.09619 0.08468 -0.15100
W4 -0.08322 -0.10112 -0.07070
W5 0.11886 -0.06123 0.17296
W6 0.09620 -0.08468 -0.15099

strain zz +1%
b1 6×5×2 0.14587030 215.33734954 215.48321984
b2 6×5×2 0.29174078 242.67469908 242.96643986
b3 6×5×2 -0.95759543 225.44307259 224.48547716
stress 1.4498 0.7542 3.9452 0.0000 0.1990 0.0000
O1 0.00011 -0.06143 -0.01040
O2 0.00111 -0.03504 -0.03361
O3 -0.02331 -0.00562 -0.05339
O4 -0.01095 0.01899 0.05522
O5 -0.00947 0.01977 -0.02410
O6 -0.03425 -0.02569 0.11463
O7 0.20996 -0.03842 -0.19187
O8 0.23326 0.05400 0.25067
O9 0.09858 0.00825 0.01941
O10 0.04610 0.01528 -0.13696
O11 0.08215 -0.09089 -0.49831
O12 -0.22624 0.02432 -0.27301
O13 0.03413 0.02091 -0.04384
O14 0.00765 -0.00799 0.37437
O15 0.08668 -0.13138 0.69453
O16 0.12479 -0.01227 -0.01236
O17 -0.21301 -0.01539 0.19625
O18 0.11711 -0.07111 -0.27411
O19 -0.01095 -0.01899 0.05522
O20 -0.03425 0.02569 0.11463
O21 -0.00948 -0.01977 -0.02410
O22 0.00011 0.06143 -0.01040
O23 -0.02331 0.00562 -0.05339
O24 0.00111 0.03503 -0.03361
O25 0.20996 0.03842 -0.19187
O26 0.23326 -0.05400 0.25067
O27 0.09858 -0.00826 0.01941
O28 0.04611 -0.01528 -0.13696
O29 0.08215 0.09089 -0.49832
O30 -0.22624 -0.02432 -0.27301
O31 0.03413 -0.02091 -0.04384
O32 0.00765 0.00799 0.37437
O33 0.08668 0.13138 0.69453
O34 0.12479 0.01227 -0.01236
O35 -0.21301 0.01539 0.19625
O36 0.11712 0.07110 -0.27410
As1 -0.13471 0.17414 0.40404
As2 -0.11809 -0.00807 -0.31420
As3 -0.15989 0.06146 0.40649
As4 -0.13471 -0.17414 0.40405
As5 -0.11809 0.00807 -0.31420
As6 -0.15989 -0.06146 0.40649
Eu1 -0.00702 -0.04515 0.01168
Eu2 -0.00703 0.04514 0.01169
W1 -0.10794 0.16445 -0.60485
W2 -0.00856 0.01491 0.13735
W3 0.01180 0.05147 -0.19367
W4 -0.10795 -0.16445 -0.60485
W5 -0.00855 -0.01491 0.13735
W6 0.01180 -0.05147 -0.19367

strain zz -1%
b1 6×5×2 0.13827858 215.33734954 215.47562812
b2 6×5×2 0.27655721 242.67469908 242.95125630
b3 6×5×2 -0.95908968 225.44307259 224.48398291
stress -1.5633 -0.8028 -4.2633 0.0000 -0.2255 0.0000
O1 -0.00026 0.06139 0.01150
O2 -0.00221 0.03644 0.03578
O3 0.02263 0.00195 0.05740
O4 0.01137 -0.02083 -0.05612
O5 0.01140 -0.01078 0.02552
O6 0.03608 0.02714 -0.12006
O7 -0.21671 0.04123 0.19156
O8 -0.24602 -0.05675 -0.26024
O9 -0.09860 -0.00479 -0.01446
O10 -0.04239 -0.01451 0.14514
O11 -0.09305 0.10366 0.55375
O12 0.23726 -0.02486 0.28189
O13 -0.02845 -0.02083 0.05846
O14 -0.01699 0.01299 -0.41354
O15 -0.09992 0.14352 -0.75158
O16 -0.12618 0.01173 0.00742
O17 0.22412 0.01677 -0.20060
O18 -0.13253 0.08013 0.30754
O19 0.01137 0.02083 -0.05612
O20 0.03608 -0.02713 -0.12006
O21 0.01140 0.01077 0.02552
O22 -0.00026 -0.06140 0.01150
O23 0.02263 -0.00196 0.05740
O24 -0.00221 -0.03644 0.03578
O25 -0.21671 -0.04123 0.19156
O26 -0.24602 0.05675 -0.26024
O27 -0.09860 0.00478 -0.01446
O28 -0.04239 0.01451 0.14514
O29 -0.09306 -0.10366 0.55375
O30 0.23726 0.02486 0.28189
O31 -0.02846 0.02083 0.05846
O32 -0.01699 -0.01299 -0.41354
O33 -0.09992 -0.14352 -0.75158
O34 -0.12618 -0.01173 0.00741
O35 0.22412 -0.01676 -0.20060
O36 -0.13253 -0.08013 0.30755
As1 0.14502 -0.20075 -0.46128
As2 0.12704 0.00099 0.35381
As3 0.16826 -0.06921 -0.46411
As4 0.14502 0.20075 -0.46128
As5 0.12704 -0.00099 0.35381
As6 0.16826 0.06921 -0.46411
Eu1 0.00830 0.04894 -0.01025
Eu2 0.00829 -0.04895 -0.01024
W1 0.11174 -0.17616 0.65727
W2 0.01427 -0.01687 -0.11573
W3 -0.01416 -0.05424 0.18096
W4 0.11174 0.17615 0.65727
W5 0.01427 0.01688 -0.11573
W6 -0.01416 0.05424 0.18096

strain yz +2%
b1 6×5×2 0.14236279 215.33734951 215.47971230
b2 6×5×2 0.28414369 242.67469908 242.95884277
b3 6×5×2 -0.95835536 225.44307259 224.48471723
stress -0.0301 -0.0359 -0.0400 1.9058 -0.0035 0.0492
O1 -0.08014 -0.01486 -0.06218
O2 -0.07493 -0.12426 -0.08055
O3 0.14311 -0.13706 0.03377
O4 0.13038 0.23283 -0.07248
O5 -0.09661 -0.18998 -0.03009
O6 0.12763 0.35081 -0.15208
O7 0.08790 -0.08180 -0.05090
O8 0.11483 0.11566 0.09499
O9 0.05155 0.01246 -0.00397
O10 -0.02931 -0.08124 0.02883
O11 0.05038 -0.09875 -0.22828
O12 0.08524 -0.08441 0.05972
O13 0.03179 -0.03358 0.01171
O14 -0.01748 0.02452 -0.04882
O15 -0.05634 0.14720 -0.29775
O16 0.02185 -0.01303 -0.03881
O17 0.05428 0.06553 -0.01348
O18 0.03411 0.01570 -0.12443
O19 -0.12116 0.22482 0.06638
O20 -0.11447 0.33344 0.13772
O21 0.10620 -0.20339 0.03570
O22 0.08244 -0.02614 0.06410
O23 -0.13380 -0.13292 -0.02439
O24 0.07652 -0.13771 0.08529
O25 -0.08754 -0.08042 0.04641
O26 -0.11810 0.11145 -0.09913
O27 -0.04668 0.00528 0.01105
O28 0.03283 -0.08443 -0.02689
O29 -0.05942 -0.09328 0.23992
O30 -0.08723 -0.08880 -0.06149
O31 -0.02867 -0.03423 -0.01370
O32 0.01432 0.02460 0.04927
O33 0.04730 0.15762 0.29379
O34 -0.02005 -0.01331 0.03746
O35 -0.05185 0.06581 0.01430
O36 -0.03924 0.01757 0.13067
As1 -0.14965 -0.24156 0.47189
As2 0.05539 0.50326 0.04337
As3 -0.19873 -0.35228 0.13399
As4 0.14181 -0.21131 -0.48297
As5 -0.07209 0.51210 -0.04593
As6 0.19415 -0.34189 -0.14097
Eu1 -0.07763 0.00789 -0.13407
Eu2 0.07786 -0.00087 0.13641
W1 0.06201 0.05076 0.42701
W2 -0.27930 -0.18996 -0.01947
W3 0.26135 0.12317 0.14886
W4 -0.06426 0.04947 -0.42320
W5 0.28162 -0.19165 0.02163
W6 -0.26218 0.13116 -0.14812

strain yz -2%
b1 6×5×2 0.14177934 215.33734951 215.47912885
b2 6×5×2 0.28414195 242.67469908 242.95884104
b3 6×5×2 -0.95835479 225.44307259 224.48471780
stress -0.0301 -0.0359 -0.0400 -1.9057 -0.0035 -0.0491
O1 0.08242 0.02616 0.06409
O2 0.07651 0.13775 0.08530
O3 -0.13378 0.13293 -0.02440
O4 -0.12118 -0.22484 0.06638
O5 0.10621 0.20338 0.03569
O6 -0.11446 -0.33349 0.13772
O7 -0.08755 0.08044 0.04642
O8 -0.11810 -0.11144 -0.09922
O9 -0.04666 -0.00539 0.01087
O10 0.03280 0.08443 -0.02694
O11 -0.05927 0.09337 0.24001
O12 -0.08733 0.08884 -0.06148
O13 -0.02866 0.03423 -0.01369
O14 0.01434 -0.02460 0.04926
O15 0.04721 -0.15769 0.29392
O16 -0.02006 0.01331 0.03747
O17 -0.05183 -0.06580 0.01427
O18 -0.03926 -0.01758 0.13063
O19 0.13040 -0.23286 -0.07248
O20 0.12762 -0.35085 -0.15207
O21 -0.09661 0.18997 -0.03008
O22 -0.08012 0.01488 -0.06218
O23 0.14309 0.13706 0.03377
O24 -0.07492 0.12430 -0.08056
O25 0.08789 0.08181 -0.05090
O26 0.11479 -0.11563 0.09504
O27 0.05158 -0.01257 -0.00377
O28 -0.02929 0.08125 0.02891
O29 0.05027 0.09882 -0.22841
O30 0.08532 0.08445 0.05972
O31 0.03177 0.03358 0.01168
O32 -0.01749 -0.02451 -0.04880
O33 -0.05625 -0.14728 -0.29790
O34 0.02187 0.01304 -0.03882
O35 0.05426 -0.06552 -0.01344
O36 0.03414 -0.01570 -0.12437
As1 0.14183 0.21128 -0.48315
As2 -0.07212 -0.51210 -0.04591
As3 0.19431 0.34191 -0.14087
As4 -0.14969 0.24155 0.47205
As5 0.05544 -0.50326 0.04335
As6 -0.19892 0.35230 0.13388
Eu1 0.07779 0.00089 0.13650
Eu2 -0.07755 -0.00788 -0.13415
W1 -0.06428 -0.04944 -0.42328
W2 0.28169 0.19164 0.02172
W3 -0.26215 -0.13118 -0.14809
W4 0.06203 -0.05075 0.42710
W5 -0.27935 0.18996 -0.01957
W6 0.26133 -0.12318 0.14884

strain xz +2%
b1 6×5×2 0.14345571 215.33734954 215.48080525
b2 6×5×2 0.28691157 242.67469908 242.96161065
b3 6×5×2 -0.96187473 225.44307259 224.48119786
stress 0.0707 -0.0003 0.3386 0.0000 2.9860 0.0000
O1 0.06122 -0.08491 -0.06614
O2 -0.02487 -0.14136 -0.04350
O3 -0.15171 0.09011 -0.08493
O4 0.09101 0.11609 -0.09158
O5 -0.05682 -0.07159 -0.05973
O6 0.12783 0.18111 -0.10331
O7 -0.59773 0.07607 0.37411
O8 0.50349 0.09115 0.36206
O9 0.36158 0.05464 0.17988
O10 -0.30428 -0.05824 0.17048
O11 -0.02165 0.05866 0.14692
O12 -0.51530 0.04827 -0.39118
O13 0.22160 0.07076 0.05460
O14 0.14744 0.00376 0.08243
O15 0.04695 -0.05856 0.24446
O16 -0.42337 -0.01280 0.20259
O17 0.65488 0.04870 -0.41803
O18 0.00248 0.03024 0.27482
O19 0.09101 -0.11609 -0.09158
O20 0.12783 -0.18111 -0.10331
O21 -0.05683 0.07160 -0.05973
O22 0.06122 0.08490 -0.06614
O23 -0.15172 -0.09011 -0.08494
O24 -0.02488 0.14136 -0.04351
O25 -0.59772 -0.07607 0.37411
O26 0.50349 -0.09115 0.36207
O27 0.36158 -0.05465 0.17988
O28 -0.30428 0.05824 0.17048
O29 -0.02166 -0.05866 0.14692
O30 -0.51530 -0.04827 -0.39118
O31 0.22159 -0.07076 0.05460
O32 0.14744 -0.00376 0.08243
O33 0.04695 0.05856 0.24446
O34 -0.42337 0.01281 0.20259
O35 0.65488 -0.04869 -0.41803
O36 0.00249 -0.03025 0.27482
As1 -0.41429 -0.18569 -0.17411
As2 0.29966 0.01280 -0.17683
As3 -0.48508 -0.16812 -0.18710
As4 -0.41429 0.18569 -0.17411
As5 0.29966 -0.01280 -0.17683
As6 -0.48507 0.16812 -0.18709
Eu1 0.02263 0.00196 0.05458
Eu2 0.02262 -0.00197 0.05459
W1 0.56984 0.11890 -0.45599
W2 0.96785 -0.19066 -0.03783
W3 -1.08335 0.22259 0.14338
W4 0.56984 -0.11890 -0.45599
W5 0.96785 0.19065 -0.03783
W6 -1.08334 -0.22259 0.14338

strain xz -2%
b1 6×5×2 0.14037272 215.33734954 215.47772226
b2 6×5×2 0.28074552 242.67469908 242.95544460
b3 6×5×2 -0.95471764 225.44307259 224.48835495
stress -0.3405 -0.0571 -0.5099 0.0000 -2.9983 0.0000
O1 -0.06073 0.08366 0.06595
O2 0.02104 0.14132 0.04276
O3 0.15840 -0.10330 0.09477
O4 -0.09268 -0.11664 0.08895
O5 0.05766 0.08354 0.06311
O6 -0.12692 -0.17657 0.09798
O7 0.54317 -0.06487 -0.34798
O8 -0.55385 -0.10211 -0.40240
O9 -0.39471 -0.05831 -0.18800
O10 0.29675 0.05658 -0.15659
O11 0.02179 -0.05941 -0.14434
O12 0.56892 -0.05387 0.43182
O13 -0.25255 -0.07716 -0.05184
O14 -0.15010 -0.00156 -0.08649
O15 -0.04662 0.05504 -0.23913
O16 0.39491 0.01206 -0.20173
O17 -0.59197 -0.04227 0.38753
O18 -0.00477 -0.03059 -0.28630
O19 -0.09268 0.11664 0.08895
O20 -0.12692 0.17657 0.09798
O21 0.05766 -0.08354 0.06311
O22 -0.06074 -0.08366 0.06595
O23 0.15840 0.10329 0.09477
O24 0.02104 -0.14132 0.04275
O25 0.54317 0.06487 -0.34798
O26 -0.55385 0.10212 -0.40241
O27 -0.39471 0.05830 -0.18800
O28 0.29675 -0.05658 -0.15659
O29 0.02179 0.05941 -0.14434
O30 0.56892 0.05387 0.43181
O31 -0.25255 0.07716 -0.05184
O32 -0.15011 0.00156 -0.08649
O33 -0.04662 -0.05505 -0.23913
O34 0.39491 -0.01206 -0.20173
O35 -0.59197 0.04227 0.38753
O36 -0.00477 0.03058 -0.28629
As1 0.44900 0.17916 0.19495
As2 -0.27527 -0.00969 0.17870
As3 0.52702 0.17769 0.19666
As4 0.44900 -0.17916 0.19495
As5 -0.27527 0.00969 0.17870
As6 0.52701 -0.17769 0.19666
Eu1 -0.02767 0.00434 -0.05579
Eu2 -0.02768 -0.00435 -0.05578
W1 -0.54582 -0.10783 0.42329
W2 -0.98100 0.18651 0.00591
W3 1.06606 -0.22905 -0.11178
W4 -0.54583 0.10782 0.42329
W5 -0.98100 -0.18651 0.00591
W6 1.06605 0.22904 -0.11178

strain xy +2%
b1 6×5×2 0.18102794 215.33734951 215.51837745
b2 6×5×2 0.28415410 242.67469908 242.95885318
b3 6×5×2 -0.95838388 225.44307259 224.48468871
stress -0.0465 -0.0602 -0.0320 0.0490 -0.0001 2.1948
O1 0.23344 -0.36246 -0.09836
O2 0.18145 -0.36374 -0.05078
O3 0.20902 -0.39590 0.16102
O4 -0.07138 -0.09312 0.10129
O5 -0.10357 -0.15197 -0.06713
O6 -0.08214 -0.14600 0.09872
O7 -0.11483 0.13635 0.09339
O8 0.10786 0.11257 0.10351
O9 0.16114 0.06462 0.06133
O10 0.10048 0.03961 -0.06439
O11 0.00122 0.07556 0.06239
O12 0.05972 -0.05008 0.08045
O13 0.12886 0.04413 0.05408
O14 -0.02095 -0.01308 -0.00023
O15 -0.00232 0.06752 -0.05586
O16 0.02597 0.09804 0.00079
O17 -0.07083 -0.08710 0.05561
O18 -0.03276 0.05679 0.05145
O19 0.08305 -0.10630 -0.11077
O20 0.09183 -0.15856 -0.11101
O21 0.11470 -0.17925 0.07601
O22 -0.19888 -0.33021 0.09195
O23 -0.18402 -0.37115 -0.14136
O24 -0.15925 -0.33259 0.04778
O25 0.11848 0.14378 -0.09371
O26 -0.10301 0.10342 -0.10999
O27 -0.16918 0.06155 -0.06139
O28 -0.10822 0.03686 0.06334
O29 -0.00091 0.07585 -0.05836
O30 -0.06840 -0.05999 -0.08090
O31 -0.14018 0.04469 -0.05803
O32 0.02685 -0.01402 -0.00071
O33 0.00218 0.07255 0.06053
O34 -0.02715 0.09986 -0.00146
O35 0.06924 -0.08028 -0.05579
O36 0.03974 0.05844 -0.04662
As1 -0.18748 0.43429 -0.13466
As2 -0.23129 0.58928 0.01744
As3 -0.33843 0.52043 -0.19934
As4 0.16787 0.41869 0.14405
As5 0.20233 0.58621 -0.04735
As6 0.30662 0.50457 0.21431
Eu1 0.02401 0.03346 -0.06887
Eu2 -0.02708 0.03292 0.07074
W1 -0.00141 -0.11957 0.07040
W2 0.04128 -0.21517 -0.27187
W3 0.05854 -0.27332 0.25066
W4 -0.01009 -0.12159 -0.06934
W5 -0.04174 -0.21344 0.27574
W6 -0.06038 -0.27317 -0.24867

strain xy -2%
b1 6×5×2 0.10312615 215.33734951 215.44047566
b2 6×5×2 0.28415407 242.67469908 242.95885316
b3 6×5×2 -0.95838388 225.44307259 224.48468871
stress -0.0465 -0.0602 -0.0320 -0.0490 -0.0001 -2.1948
O1 -0.19888 0.33020 0.09195
O2 -0.15925 0.33258 0.04778
O3 -0.18402 0.37114 -0.14137
O4 0.08305 0.10630 -0.11077
O5 0.11470 0.17925 0.07601
O6 0.09183 0.15856 -0.11100
O7 0.11847 -0.14378 -0.09371
O8 -0.10302 -0.10342 -0.10998
O9 -0.16918 -0.06156 -0.06139
O10 -0.10822 -0.03686 0.06334
O11 -0.00091 -0.07585 -0.05835
O12 -0.06840 0.05998 -0.08090
O13 -0.14018 -0.04469 -0.05803
O14 0.02686 0.01402 -0.00071
O15 0.00218 -0.07256 0.06054
O16 -0.02716 -0.09985 -0.00146
O17 0.06925 0.08028 -0.05580
O18 0.03974 -0.05845 -0.04662
O19 -0.07137 0.09312 0.10129
O20 -0.08214 0.14600 0.09872
O21 -0.10357 0.15197 -0.06713
O22 0.23344 0.36246 -0.09836
O23 0.20902 0.39589 0.16102
O24 0.18145 0.36374 -0.05078
O25 -0.11483 -0.13635 0.09339
O26 0.10786 -0.11257 0.10351
O27 0.16114 -0.06462 0.06133
O28 0.10048 -0.03961 -0.06439
O29 0.00122 -0.07556 0.06239
O30 0.05972 0.05008 0.08045
O31 0.12886 -0.04413 0.05408
O32 -0.02095 0.01308 -0.00023
O33 -0.00232 -0.06752 -0.05586
O34 0.02597 -0.09804 0.00079
O35 -0.07083 0.08711 0.05561
O36 -0.03275 -0.05679 0.05145
As1 0.16787 -0.41869 0.14405
As2 0.20233 -0.58620 -0.04735
As3 0.30662 -0.50457 0.21431
As4 -0.18748 -0.43429 -0.13466
As5 -0.23129 -0.58928 0.01744
As6 -0.33843 -0.52043 -0.19934
Eu1 -0.02706 -0.03291 0.07074
Eu2 0.02401 -0.03348 -0.06886
W1 -0.01009 0.12159 -0.06934
W2 -0.04174 0.21344 0.27574
W3 -0.06038 0.27317 -0.24867
W4 -0.00141 0.11956 0.07040
W5 0.04128 0.21518 -0.27187
W6 0.05853 0.27332 0.25066
```

A change of one cycle is a polarisation of one electron's charge times that vector over the volume. For the strain xy the phases change by 0.07790, 0.00000, 0.00000 over 4%. Multiplying by the unstrained vectors, dividing by 657.33 Å³ and by the strain, and taking 1 e/Å² as 16.022 C/m² gives 0.000, -0.305, 0.000 C/m² along x, y and z. Here and below a 3×6 matrix has the polarisation along x, y and z as rows and the strains xx, yy, zz, yz, xz and xy as columns. With the atoms held, and averaged over the symmetry, the piezoelectric tensor e in C/m² is:

```
-0.018  -0.009  -0.122   0.000  -0.029   0.000
 0.000   0.000   0.000  -0.002   0.000  -0.305
 0.054   0.016  -0.028   0.000   0.067   0.000
```

Real atoms don't stay put. The strain's forces on them, Λ, shift them by Φ⁻¹Λ, where Φ is the force constants, and the Born charges turn those shifts into a polarisation. The shifts, in Å for a strain of 1, are the following for one atom of each site, along x, y and z:

| Site | xx | yy | zz | yz | xz | xy |
| --- | --- | --- | --- | --- | --- | --- |
| O1 | -0.60 0.14 -1.38 | -0.24 0.10 -3.50 | 0.04 0.55 0.09 | 0.12 0.95 -0.86 | 0.52 0.24 -0.38 | -0.62 -0.81 0.12 |
| O2 | -1.54 0.58 -0.22 | -2.27 0.32 -1.13 | -0.78 1.22 -0.78 | -0.59 -0.28 0.41 | -0.79 -0.34 -0.01 | 0.02 -0.18 0.13 |
| O3 | -1.47 -0.12 -2.28 | -0.63 -0.78 -2.83 | -0.20 0.17 -2.82 | -0.27 -1.31 -0.66 | -0.66 -0.61 -0.27 | -0.24 -0.50 -0.01 |
| O4 | -0.58 0.00 1.43 | -0.92 0.90 2.85 | 0.02 0.78 2.73 | 0.36 1.17 0.77 | 0.15 0.31 0.04 | -0.07 -0.52 0.57 |
| O5 | 0.13 -0.58 1.63 | 0.19 -0.08 3.77 | 0.25 0.13 -0.23 | -0.21 -1.27 1.19 | -0.61 -0.57 -0.25 | -0.95 -0.15 -0.26 |
| O6 | 1.31 0.07 1.61 | 1.93 1.71 1.43 | 0.85 1.03 1.51 | 0.43 0.50 0.55 | 0.84 -0.08 -0.01 | -0.88 0.11 0.07 |
| O7 | 1.66 0.36 0.01 | 0.40 1.87 -0.97 | 0.64 0.80 -2.09 | -0.69 -1.46 -0.08 | -1.39 -0.64 0.11 | -0.52 1.00 -0.34 |
| O8 | 0.53 0.24 0.30 | -1.47 0.99 1.42 | -0.26 -0.15 2.65 | -0.37 1.18 -0.07 | 1.51 -0.48 -0.12 | 0.33 0.12 -0.39 |
| O9 | 1.09 -0.02 -0.74 | -0.16 0.45 -1.26 | 0.73 0.91 -1.08 | -0.17 1.17 -0.36 | 0.68 -0.69 0.68 | -0.54 1.07 -0.46 |
| O10 | 0.16 0.96 0.68 | -0.11 2.09 1.19 | -0.39 1.06 0.41 | -0.10 -0.95 0.12 | -0.53 -0.26 0.20 | -0.52 0.30 0.00 |
| O11 | 0.27 0.02 0.70 | 1.70 0.28 -0.12 | 0.33 0.78 -0.57 | 0.06 -1.16 0.64 | -0.87 0.27 -0.01 | -0.41 0.93 0.02 |
| O12 | -0.48 0.14 -1.24 | -0.10 0.50 -1.49 | 0.31 0.10 -2.47 | -0.66 -1.45 -0.05 | -1.46 -0.82 -0.12 | -0.73 -1.24 -0.22 |
| O13 | 0.82 1.84 -0.51 | 0.59 4.44 -0.09 | 0.23 2.03 -0.13 | 0.10 0.89 0.32 | 0.13 0.50 -0.06 | -0.01 0.00 0.25 |
| O14 | 0.02 0.91 0.60 | 0.56 1.87 1.79 | -0.58 1.29 1.38 | -0.06 1.00 0.14 | 0.53 0.00 -0.08 | -0.44 -0.66 0.08 |
| O15 | 1.40 -0.71 0.06 | 1.19 -0.71 0.32 | -0.14 0.69 1.08 | -0.32 1.35 0.26 | 1.14 -0.57 -0.02 | -0.17 0.78 0.07 |
| O16 | 0.98 -0.36 -1.18 | 0.06 -0.44 -0.79 | 0.13 0.51 -0.70 | -0.27 -0.81 0.10 | -0.28 -0.74 0.01 | -0.65 1.13 -0.20 |
| O17 | -1.95 1.10 -0.12 | -1.84 2.07 0.11 | -0.47 0.07 1.07 | -0.43 1.52 0.11 | 1.44 0.01 0.09 | 0.45 -1.74 -0.19 |
| O18 | 0.68 -2.90 -0.13 | -0.03 -4.98 -0.77 | -0.05 -1.52 -0.47 | -0.16 -1.32 -0.20 | -0.24 -0.36 0.38 | -0.98 0.09 -0.13 |
| As1 | -0.89 0.61 0.22 | 1.41 1.50 -0.52 | -0.42 1.55 0.51 | -0.04 -0.05 0.76 | -0.52 0.03 -0.08 | -0.33 0.44 0.14 |
| As2 | -1.30 0.73 0.51 | 0.40 1.81 2.08 | -0.94 0.73 -0.18 | -0.11 -0.26 0.03 | -0.12 -0.59 -0.22 | -0.67 0.18 0.21 |
| As3 | -0.10 -0.75 -0.50 | 0.49 -0.76 -1.71 | -0.26 0.19 0.83 | -0.18 0.33 -0.32 | 0.08 0.03 0.18 | -0.79 0.16 -0.23 |
| Eu1 | 0.22 0.73 0.25 | -0.58 0.67 -0.03 | 0.31 -0.44 -0.01 | -0.60 0.10 -0.18 | 0.14 -0.85 0.12 | 0.28 0.32 0.03 |
| W1 | 0.11 0.33 0.59 | 0.75 0.62 0.63 | 0.03 1.39 -0.40 | -0.23 0.25 0.40 | 0.43 -0.17 -0.06 | -0.51 0.20 0.02 |
| W2 | -0.11 0.05 -0.31 | -0.32 0.27 -1.43 | 0.37 0.28 -1.56 | -0.87 -1.21 -0.04 | -0.39 -0.77 0.01 | -0.55 -0.27 -0.46 |
| W3 | -0.36 -0.20 0.01 | -1.03 -0.24 1.06 | 0.24 0.53 1.22 | 0.67 1.11 0.09 | 0.26 0.40 -0.12 | -0.35 -0.79 0.47 |

They add this to e, in C/m²:

```
-0.769   0.272  -0.032   0.000  -0.014   0.000
 0.000   0.000   0.000   0.071   0.000   0.267
 0.152  -0.038  -0.016   0.000  -0.115   0.000
```

So the whole tensor is:

```
-0.788   0.262  -0.154   0.000  -0.043   0.000
 0.000   0.000   0.000   0.069   0.000  -0.038
 0.206  -0.022  -0.044   0.000  -0.048   0.000
```

Its largest entry has a size of 0.79 ± 0.01 C/m². Worked out again, it changes by 0.001 with every frequency raised by 0.02%, as the tests moved the first frozen mode, with its noise added in quadrature.

The same shifts lower the elastic constants by ΛᵀΦ⁻¹Λ/V, from a mean of 419.7 GPa for C₁₁, C₂₂ and C₃₃ with the atoms held to 168.0. At zero field, in GPa, they are:

```
146.0   38.5   47.0    0.0   19.8    0.0
 38.5  214.9   39.9    0.0    5.1    0.0
 47.0   39.9  143.0    0.0    7.8    0.0
  0.0    0.0    0.0   35.2    0.0    3.6
 19.8    5.1    7.8    0.0   38.4    0.0
  0.0    0.0    0.0    3.6    0.0   49.7
```

The response to a stress is d = e C⁻¹, in pC/N:

```
-6.32   2.26   0.27   0.00   1.77   0.00
 0.00   0.00   0.00   2.05   0.00  -0.92
 2.02  -0.27  -0.78   0.00  -2.10   0.00
```

Over all directions, the largest longitudinal coefficient, the charge on two faces for a force across them, is 6.7 ± 0.1 pC/N, along (-0.98, 0.00, 0.21). Worked out again, it changes by 0.04 with every frequency raised by 0.02%, as the tests moved the first frozen mode, with its noise added in quadrature; by 0.01 with the field's response from the other k-mesh. In quadrature those give 0.04. The strained cells' mesh, cutoff and step weren't tested, and aren't in these error bars. In Kelvin's form, which doubles the shear constants, the lowest eigenvalue of the elastic constants is 66.2 GPa.

The log of the vibrations tells of the spins and the U.

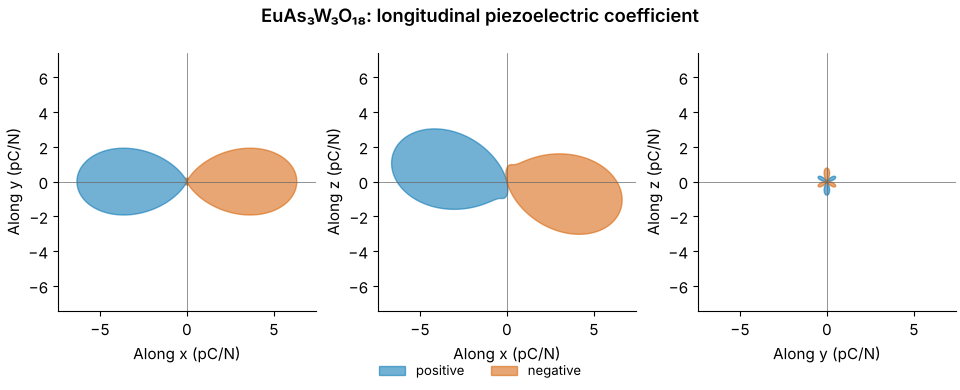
The longitudinal piezoelectric coefficient of polymorph S1 of EuAs3W3O18 in the three Cartesian planes. The distance from the centre is its size along that direction, and the colour its sign. A plane that looks empty has almost none.

## Polarisation

The point group m is polar. A polarisation has a meaning only against a non-polar reference, and the nearest centrosymmetric arrangement that was found in this cell needs an atom to move by 0.85 Å, so none is given.

## Second harmonics

The second-harmonic coefficients weren't calculated, since third-order perturbation theory was used only without spin.

The error bars are numerical, and rounded up. They leave out the functional's own error, which is usually the larger, and all effects of temperature.

```
Our DFT code, r²SCAN+rVV10+U with spin, the stress and forces of a strained cell: 50 atoms (Cc at rest), 6×5×2 k-points, 500 eV, 85 s (median of 12 runs) on one NVIDIA GB200 GPU
```

## Limits

All values are at 0 K, for a single domain.

Further known sources of error: a numerical error that none of the above covers.
